# Inelastic neutron scattering: SbWS4F, polymorph S2

The nominal charges in SbWS4F are Sb +3, W +6, S -2 and F -1.

The phonons here are calculated in the learned interatomic potential that was used for the structure search.

A neutron that creates a phonon loses that phonon's energy, so the scattering at each momentum transfer Q maps the spectrum. For one mode of angular frequency ω and eigenvector e, the strength is |Σ b·exp(−Q·U·Q/2)·(Q·e)/√m|²·(n + 1)·ħ/(2ω). Σ runs over the primitive cell's N atoms, b is the natural element's coherent scattering length in pymatgen's table, U the atom's mean square displacement, m its mass and n the mode's occupation. The dynamical matrix is taken at Q with the atoms' positions in its phases, so e already holds the phase factor through which the atoms interfere. S(Q, E) is the sum of the strengths in an energy bin, averaged over the directions of Q, and divided by N and by the bin's width. Modes under 0.1 THz are left out.

## Polymorph S2

The phonons are the learned potential's, from a supercell of 1764 atoms. In each of 40 shells of Q, 0.25 1/Å thick, 100 vectors were drawn at random. The table gives S(Q, E) in thousandths of fm² per meV and atom, averaged over ranges of Q in 1/Å. Empty rows are skipped. Below the optical modes the scattering comes from few of the vectors, and is the least sure. Warming fills the low modes, but its thermal factor also weakens every one-phonon line, so the warm spectrum can lie under the cold one at high energies.

| Energy (meV) | 20 K, Q 0 to 2 | 20 K, Q 2 to 4 | 20 K, Q 4 to 6 | 20 K, Q 6 to 8 | 20 K, Q 8 to 10 | 300 K, Q 2 to 10 |
| --- | --- | --- | --- | --- | --- | --- |
| 0.0 to 2.0 | 0.8 | 7.2 | 23.9 | 44.6 | 49.9 | 145.6 |
| 2.0 to 3.9 | 2.7 | 27.4 | 71.8 | 130.9 | 173.5 | 215.2 |
| 3.9 to 5.9 | 4.4 | 49.4 | 120.5 | 218.3 | 283.8 | 252.6 |
| 5.9 to 7.9 | 2.8 | 29.1 | 68.0 | 118.0 | 167.1 | 119.3 |
| 7.9 to 9.8 | 3.2 | 29.1 | 65.5 | 112.8 | 146.4 | 84.0 |
| 9.8 to 11.8 | 1.9 | 18.7 | 45.2 | 79.9 | 97.9 | 52.4 |
| 11.8 to 13.8 | 1.4 | 13.9 | 33.0 | 56.6 | 78.2 | 37.1 |
| 13.8 to 15.7 | 0.8 | 9.2 | 21.8 | 37.7 | 51.1 | 27.0 |
| 15.7 to 17.7 | 1.2 | 12.5 | 29.7 | 53.9 | 73.4 | 34.4 |
| 17.7 to 19.7 | 1.0 | 11.2 | 24.7 | 43.5 | 61.8 | 27.4 |
| 19.7 to 21.6 | 0.3 | 2.5 | 5.6 | 9.4 | 13.2 | 7.0 |
| 21.6 to 23.6 | 0.3 | 3.8 | 8.5 | 14.0 | 22.3 | 10.4 |
| 23.6 to 25.6 | 0.3 | 1.9 | 4.6 | 6.2 | 9.7 | 1.5 |
| 25.6 to 27.5 | 1.0 | 6.9 | 15.0 | 26.2 | 30.4 | 6.9 |
| 27.5 to 29.5 | 2.0 | 9.1 | 23.1 | 34.3 | 46.2 | 8.1 |
| 29.5 to 31.5 | 0.0 | 0.0 | 0.1 | 0.2 | 0.2 | 0.1 |
| 31.5 to 33.4 | 0.1 | 0.4 | 1.1 | 2.0 | 2.8 | 0.7 |
| 33.4 to 35.4 | 1.0 | 4.8 | 11.4 | 20.2 | 26.8 | 4.6 |
| 35.4 to 37.4 | 0.5 | 1.8 | 4.6 | 8.2 | 11.4 | 2.6 |
| 37.4 to 39.3 | 0.4 | 2.7 | 7.5 | 13.5 | 19.6 | 6.8 |
| 39.3 to 41.3 | 0.4 | 2.6 | 7.0 | 14.3 | 20.5 | 8.5 |
| 41.3 to 43.2 | 0.3 | 1.6 | 5.4 | 9.0 | 13.7 | 6.0 |
| 43.2 to 45.2 | 0.8 | 4.8 | 13.8 | 25.6 | 41.5 | 20.2 |
| 45.2 to 47.2 | 0.8 | 3.5 | 8.5 | 16.0 | 24.7 | 10.7 |
| 47.2 to 49.1 | 0.1 | 0.5 | 1.7 | 3.1 | 3.9 | 2.0 |
| 49.1 to 51.1 | 0.3 | 1.0 | 3.1 | 5.9 | 9.7 | 4.1 |
| 51.1 to 53.1 | 0.3 | 1.4 | 3.6 | 7.5 | 10.8 | 4.9 |
| 53.1 to 55.0 | 0.0 | 0.1 | 0.4 | 1.0 | 1.5 | 0.6 |
| 55.0 to 57.0 | 0.2 | 0.6 | 1.9 | 2.9 | 4.4 | 1.0 |
| 59.0 to 60.9 | 0.2 | 0.6 | 1.8 | 2.5 | 4.3 | 0.8 |
| 60.9 to 62.9 | 0.2 | 0.8 | 2.8 | 3.8 | 5.7 | 1.1 |
| 62.9 to 64.9 | 0.2 | 1.8 | 4.7 | 7.4 | 10.9 | 1.7 |
| 64.9 to 66.8 | 0.3 | 2.3 | 5.5 | 8.9 | 12.7 | 2.1 |
| 66.8 to 68.8 | 0.4 | 2.4 | 5.9 | 9.4 | 14.1 | 2.3 |
| 70.8 to 72.7 | 0.3 | 1.4 | 3.8 | 6.0 | 8.2 | 1.2 |
| 72.7 to 74.7 | 0.3 | 1.1 | 2.7 | 4.3 | 6.2 | 0.9 |
| 74.7 to 76.7 | 0.1 | 0.4 | 1.0 | 1.6 | 2.7 | 0.4 |

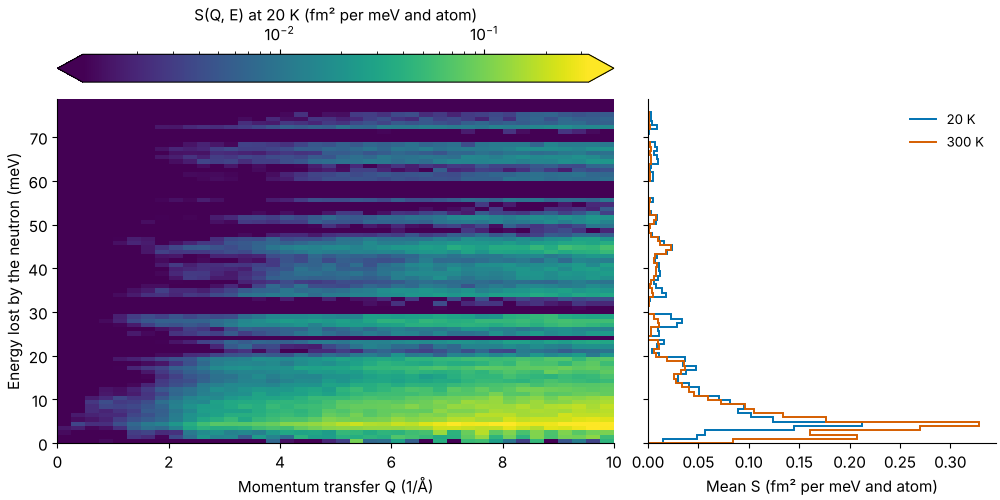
The coherent one-phonon scattering by a powder of S2 at 20 K (left, on a logarithmic scale), and its mean over Q from 2 to 10 1/Å at two temperatures (right). The speckle comes from sampling 100 vectors in each shell of Q.

These are the peaks of the mean spectrum at 20 K. A peak is a bin, 0.98 meV wide, that stands over three combined standard errors above the dip between it and any higher one. The search starts after the first bin that lies wholly above 0.1 THz, and at most the ten highest are listed.

| Energy (meV) | THz | S (fm² per meV and atom) | Standard error of S over ten batches of directions |
| --- | --- | --- | --- |
| 4.4 | 1.07 | 0.2124 | ±0.0052 |
| 8.4 | 2.02 | 0.0955 | ±0.0013 |
| 17.2 | 4.16 | 0.0474 | ±0.0006 |
| 23.1 | 5.59 | 0.0156 | ±0.0003 |
| 28.0 | 6.77 | 0.0337 | ±0.0008 |
| 33.9 | 8.20 | 0.0175 | ±0.0005 |
| 38.8 | 9.39 | 0.0115 | ±0.0003 |
| 44.7 | 10.81 | 0.0239 | ±0.0005 |
| 64.4 | 15.57 | 0.0098 | ±0.0002 |
| 67.3 | 16.28 | 0.0093 | ±0.0003 |

## Limits

As a test, six supercells were drawn from the harmonic phonons' own distribution of displacements, with zero-point motion. This is the rms force that the harmonic constants miss in them, as a share of the whole, at the first of 100, 300 and 600 K where it passes 40%. The test's supercell is smaller than the phonons', and has harmonic constants of its own. A large share need not shift an element's mean frequency much.

| T (K) | All atoms of S2 | F | S | Sb | W |
| --- | --- | --- | --- | --- | --- |
| 300 | 29% | 51% | 23% | 42% | 12% |

The bars cover the sampling alone. Incoherent scattering, absorption, scattering by several phonons and the modes' widths are left out, as is which Q and E an instrument can reach. For F in S2 51% of the rms force isn't harmonic at 300 K, so that element's motion is rough from there. No separate long-range electric term is added to the phonons, so the splitting of longitudinal from transverse optical modes is missing at Γ and rough near it.
